# The vibrations of Mg5Sb4S2O9

The nominal charges in Mg5Sb4S2O9 are Mg +2, Sb +3, S -2 and O -2. These are the harmonic vibrations of its low states, in a learned interatomic potential.

## S1, at 0.0 meV/atom

Harmonic phonons, in a supercell of 80 atoms: the mean frequency is 10.04 THz and the highest 22.81 THz.
This small supercell only interpolates most wave vectors, so imaginary modes in it are weak evidence of instability. They came out at q = (0, 0.5, 0), 0.87i THz (its cell is too large to follow).
On the mesh, 0.1% of the modes came out below 0.3i THz. Imaginary modes count as real in what follows.
The zero-point energy is 62.3 meV/atom. The vibrational free energy is 29.4 meV/atom at 300 K and -195.5 at 900 K, with entropies of 2.64 and 5.62 k per atom.

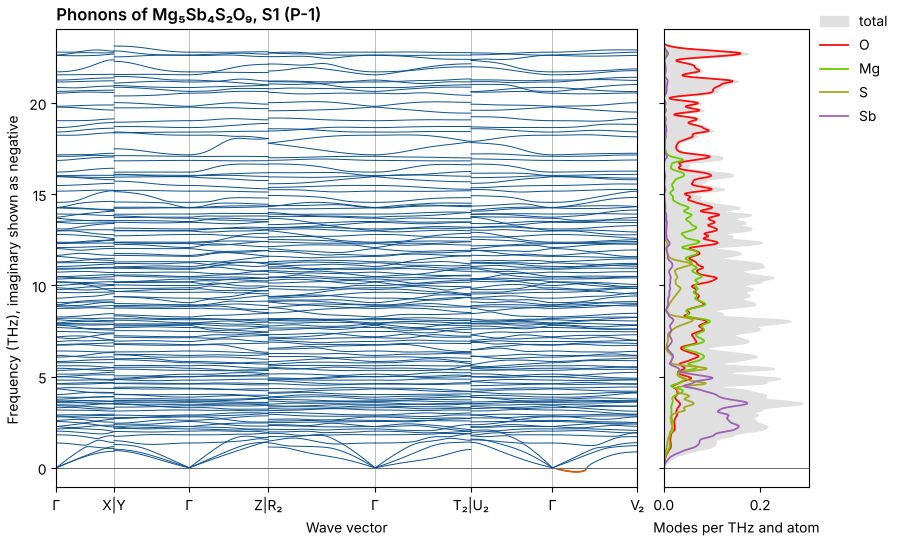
The phonon dispersion of S1, the lowest state, and its density of states by element, from finite displacements in a supercell of 640 atoms in the learned potential, with no splitting of longitudinal and transverse optical modes at Γ. A branch dips to 0.22i THz, but only where it is interpolated: at the wave vectors that the supercell holds, none is imaginary. The search's smaller supercell had given 0.87i THz at q = (0, 0.5, 0), which this one doesn't bear out. The top tenth of the frequency range, which ends near 23.1 THz, is 92% O by kinetic energy, and the lowest 15% of the modes are 67% Sb.

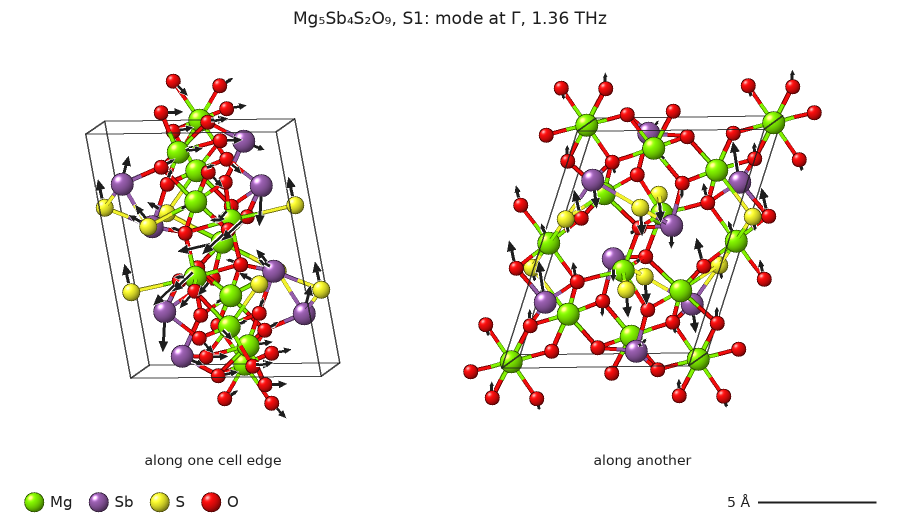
The lowest optical mode at Γ, in S1: 1.36 THz (45 cm⁻¹). By kinetic energy it is 72% Sb and 11% O. The arrows give the atoms' displacements, much enlarged and seen along two edges of the cell. Those under 15% of the largest are left out.

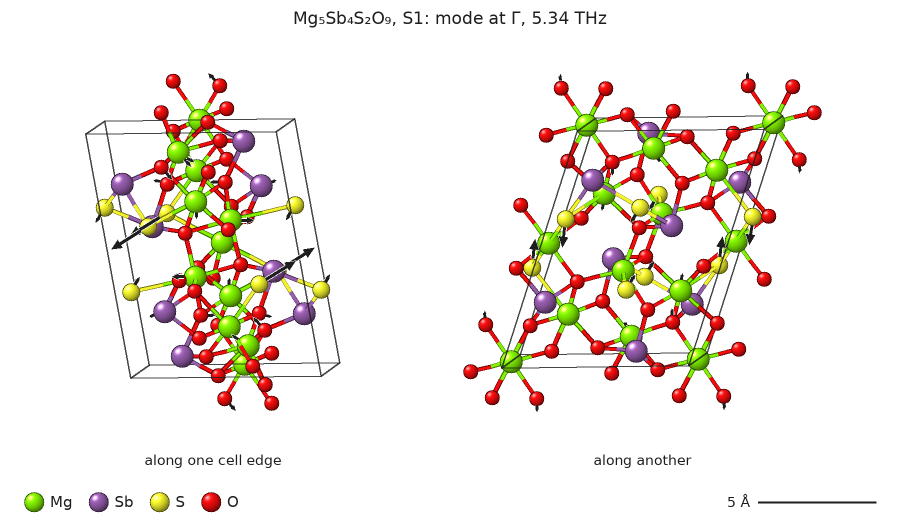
The mode at Γ in which S carries most of the motion, in S1: 5.34 THz (178 cm⁻¹). By kinetic energy it is 68% S, 13% Sb and 11% Mg. The arrows give the atoms' displacements, much enlarged and seen along two edges of the cell. Those under 15% of the largest are left out.

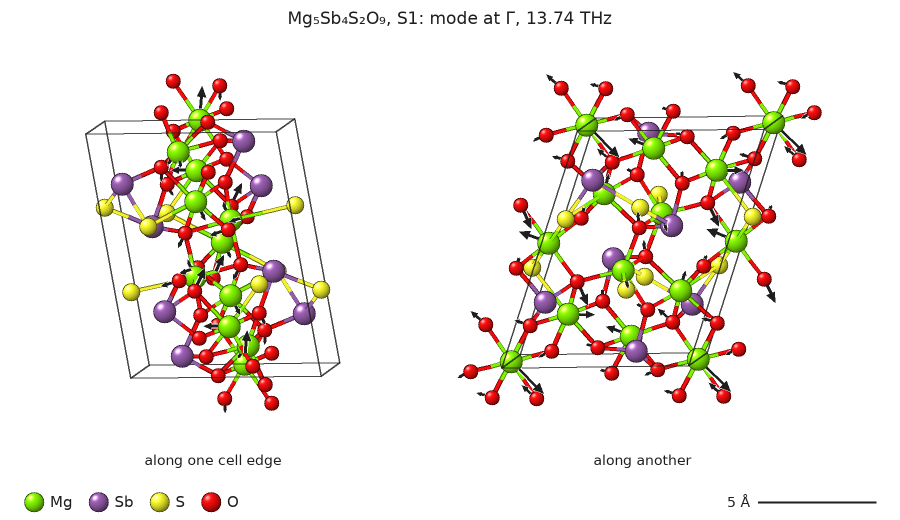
The mode at Γ in which Mg carries most of the motion, in S1: 13.74 THz (458 cm⁻¹). By kinetic energy it is 68% Mg and 29% O. The arrows give the atoms' displacements, much enlarged and seen along two edges of the cell. Those under 15% of the largest are left out.

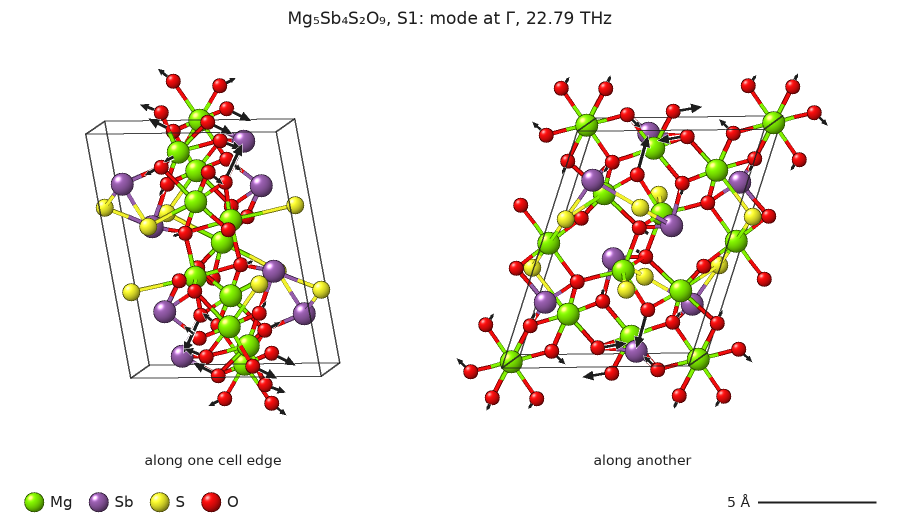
The highest mode at Γ, in S1: 22.79 THz (760 cm⁻¹). By kinetic energy it is 93% O. The arrows give the atoms' displacements, much enlarged and seen along two edges of the cell. Those under 15% of the largest are left out.

## S3, at +7.1 meV/atom

Harmonic phonons, in a supercell of 60 atoms: the mean frequency is 10.05 THz and the highest 23.03 THz.
At Γ, in THz: 0.00 0.00 0.00 2.02 2.24 2.59 2.89 3.04 3.25 3.41 3.77 4.05 4.28 4.33 4.70 4.97 5.31 5.85 6.18 6.40 7.04 7.25 7.80 7.93 8.05 8.24 8.55 8.92 9.11 9.64 10.03 10.15 10.30 10.51 10.65 10.91 11.00 11.42 11.89 11.99 12.32 12.85 13.17 13.34 13.60 13.87 14.35 14.84 15.41 15.72 16.87 17.26 18.02 18.62 19.00 19.84 20.73 21.22 21.56 22.99
This small supercell only interpolates most wave vectors, so imaginary modes in it are weak evidence of instability. They came out at q = (0, 0, 0.5), 0.83i THz; q = (0, 0, 0.333), 0.73i THz.
On the mesh, 0.1% of the modes came out below 0.3i THz. Imaginary modes count as real in what follows.
The zero-point energy is 62.3 meV/atom. The vibrational free energy is 30.1 meV/atom at 300 K and -193.4 at 900 K, with entropies of 2.62 and 5.59 k per atom.

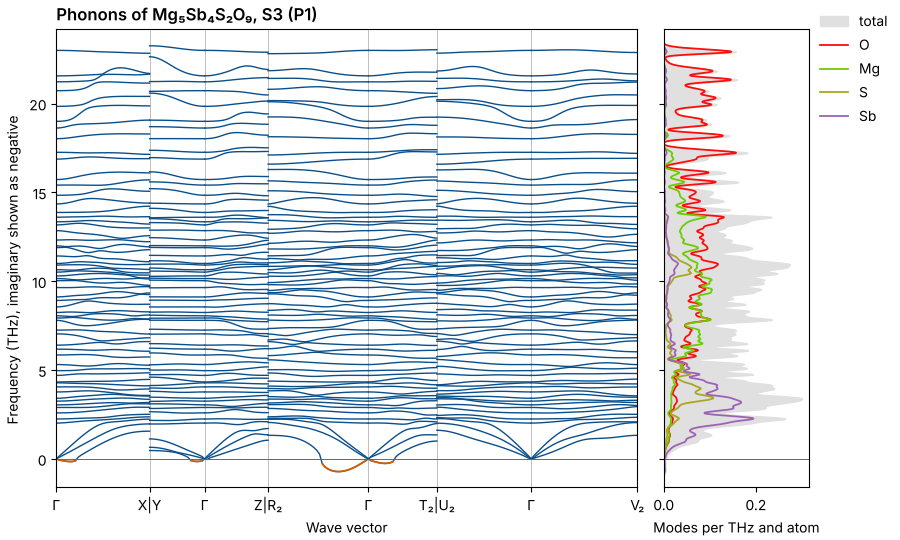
The phonon dispersion of S3, at +7.1 meV/atom, and its density of states by element, from finite displacements in a supercell of 640 atoms in the learned potential, with no splitting of longitudinal and transverse optical modes at Γ. A branch dips to 0.72i THz, but only where it is interpolated: at the wave vectors that the supercell holds, none is imaginary. The search's smaller supercell had given 0.83i THz at q = (0, 0, 0.5), which this one doesn't bear out. The top tenth of the frequency range, which ends near 23.3 THz, is 92% O by kinetic energy, and the lowest 15% of the modes are 67% Sb.

## S11, at +9.5 meV/atom

Harmonic phonons, in a supercell of 60 atoms: the mean frequency is 9.96 THz and the highest 22.47 THz.
At Γ, in THz: 0.00 0.00 0.00 2.02 2.25 2.36 2.74 3.11 3.33 3.57 3.79 4.05 4.35 4.63 4.84 5.11 5.41 5.62 5.81 6.31 6.69 6.77 7.26 7.34 7.76 8.10 8.17 8.61 8.79 9.06 9.32 9.45 9.71 10.26 10.58 10.88 11.05 11.43 11.83 12.12 12.21 13.04 13.37 13.38 13.81 13.84 14.23 15.12 15.62 15.83 16.70 17.77 17.95 18.32 19.14 20.14 20.31 21.13 21.70 22.47
This small supercell only interpolates most wave vectors, so imaginary modes in it are weak evidence of instability. They came out at q = (0, 0.5, 0.5), 1.17i THz; q = (0, 0.333, -0.333), 0.85i THz; q = (0, 0.5, 0), 0.85i THz; q = (0, 0.333, 0.333), 0.56i THz.
On the mesh, 0.3% of the modes came out below 0.3i THz. Imaginary modes count as real in what follows.
The zero-point energy is 61.8 meV/atom. The vibrational free energy is 29.3 meV/atom at 300 K and -195.5 at 900 K, with entropies of 2.64 and 5.62 k per atom.

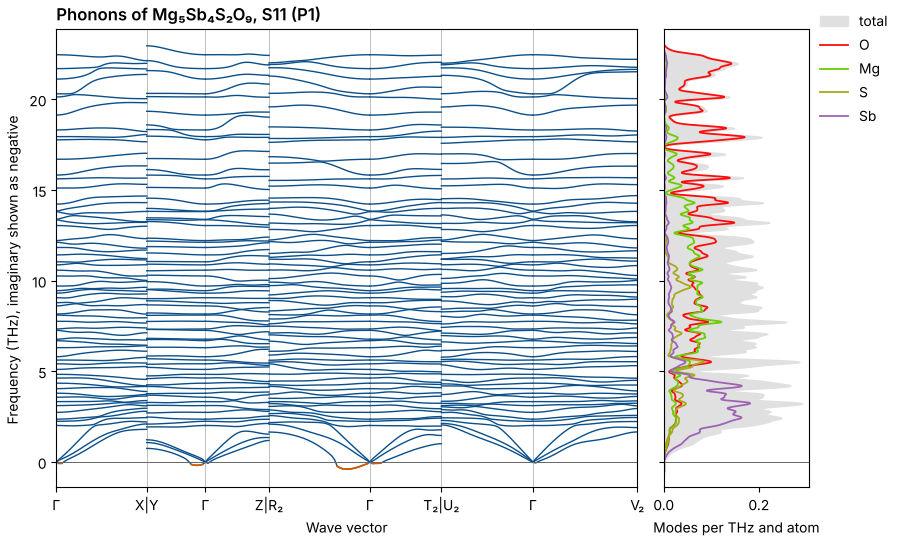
The phonon dispersion of S11, at +9.5 meV/atom, and its density of states by element, from finite displacements in a supercell of 640 atoms in the learned potential, with no splitting of longitudinal and transverse optical modes at Γ. A branch dips to 0.40i THz, but only where it is interpolated: at the wave vectors that the supercell holds, none is imaginary. The search's smaller supercell had given 1.17i THz at q = (0, 0.5, 0.5), which this one doesn't bear out. The top tenth of the frequency range, which ends near 22.9 THz, is 92% O by kinetic energy, and the lowest 15% of the modes are 64% Sb.
